# The search for the structures of Zr2Si3Se9O

The nominal charges in Zr2Si3Se9O are Zr +4, Si +4, Se -2 and O -2. A search relaxed 38085 starts, in cells of up to 60 atoms, and found 4366 distinct states, numbered from the lowest. These energies come from a learned interatomic potential, not from DFT, and are for static structures at zero pressure. They are in meV per atom above the lowest state. A structure is given by its space group, its conventional cell in Å and degrees, and one atom of each site, with its Wyckoff position and fractional coordinates. Wave vectors and meshes refer to the primitive cell that was calculated, which isn't always the one printed. An atom's neighbours are those within 1.2 times the distance of its nearest, with each distance scaled by the two atoms' covalent radii, and any within the sum of those radii.

## The course of the search

Of the states, 5 lie within 5 meV/atom of the lowest, 13 within 10, 105 within 25, 503 within 50 and 2579 within 100. After the first search, 3 more lineages each began from starts of their own, and then all were merged. Before the merger the first search ended at +3.1 meV/atom, and the others at +37.3, +28.8 and +37.3. No start reached the lowest state directly: it came from changing or reordering another, so a lower state may well exist. Within 50 meV/atom of it, starts reached 503 states, 312 of them only once and 26 twice. By the Chao1 estimate about 1797 more in that range were missed.

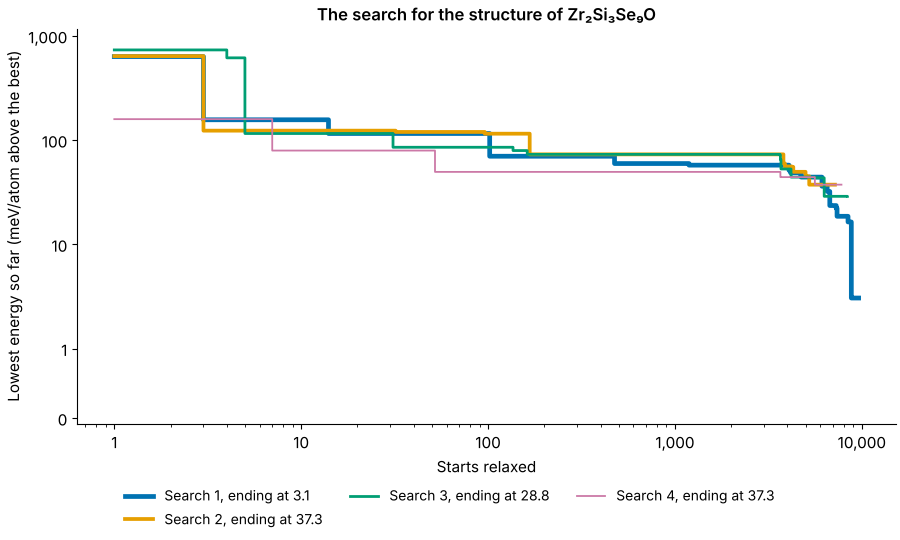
The lowest energy against the number of starts in 4 independent searches, which ended at 3.1, 37.3, 28.8 and 37.3 meV/atom above the lowest state. They were then merged, and 4,950 more starts, not shown, lowered it by 3.1 meV/atom. The energy axis is linear up to 1 meV/atom and logarithmic above.

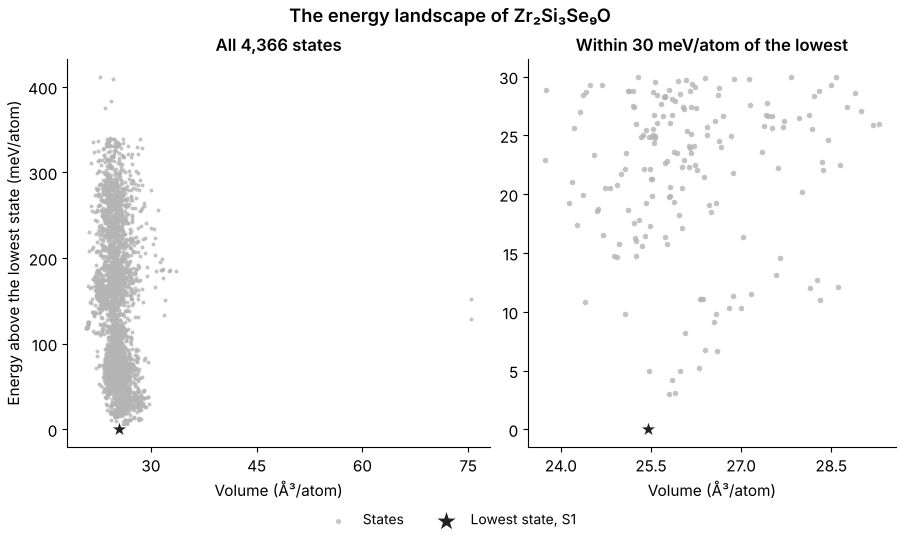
The energy and volume of the 4,366 states that the search relaxed fully, of which 180 lie within 30 meV/atom of the lowest. The lowest, S1, has space group Cm and 25.45 Å³/atom. Only the lower starts were followed to the end, so high states are under-counted.

## The low-lying structures

S1, with 45 atoms in the cell that was calculated:
Cm; a 29.901, b 3.541, c 21.637, α 90.0, β 91.3, γ 90.0
Zr 2a 0.064 0.500 0.924
Zr 2a 0.026 0.000 0.085
Zr 2a 0.373 0.500 0.513
Zr 2a 0.334 0.000 0.675
Zr 2a 0.265 0.500 0.198
Zr 2a 0.195 0.000 0.339
Si 2a 0.239 0.000 0.029
Si 2a 0.108 0.000 0.761
Si 2a 0.044 0.500 0.217
Si 2a 0.004 0.000 0.772
Si 2a 0.489 0.000 0.452
Si 2a 0.269 0.500 0.771
Si 2a 0.415 0.000 0.349
Si 2a 0.341 0.000 0.061
Si 2a 0.185 0.500 0.473
Se 2a 0.213 0.000 0.127
Se 2a 0.142 0.500 0.714
Se 2a 0.120 0.000 0.865
Se 2a 0.238 0.000 0.821
Se 2a 0.090 0.500 0.135
Se 2a 0.479 0.000 0.161
Se 2a 0.095 0.000 0.005
Se 2a 0.493 0.000 0.005
Se 2a 0.210 0.500 0.975
Se 2a 0.000 0.000 0.876
Se 2a 0.037 0.000 0.460
Se 2a 0.444 0.000 0.534
Se 2a 0.178 0.000 0.540
Se 2a 0.345 0.500 0.775
Se 2a 0.261 0.500 0.666
Se 2a 0.392 0.500 0.637
Se 2a 0.312 0.000 0.550
Se 2a 0.466 0.000 0.732
Se 2a 0.358 0.000 0.417
Se 2a 0.384 0.500 0.032
Se 2a 0.331 0.000 0.165
Se 2a 0.053 0.000 0.284
Se 2a 0.246 0.500 0.413
Se 2a 0.134 0.500 0.393
Se 2a 0.278 0.000 0.288
Se 2a 0.180 0.500 0.250
Se 2a 0.409 0.500 0.283
O 2a 0.293 0.000 0.025
O 2a 0.055 0.000 0.746
O 2a 0.463 0.000 0.386
Zr has 7 Se at 2.63–2.82 Å; Si has 4 Se/O at 1.62–2.30 Å.
Volume 25.45 Å³/atom. Energy 0.0 meV/atom.
By those neighbours, the Zr polyhedra share edges and faces with one another and form chains; the Si polyhedra share corners with one another and form chains. All the bonds between cations and anions together form chains.

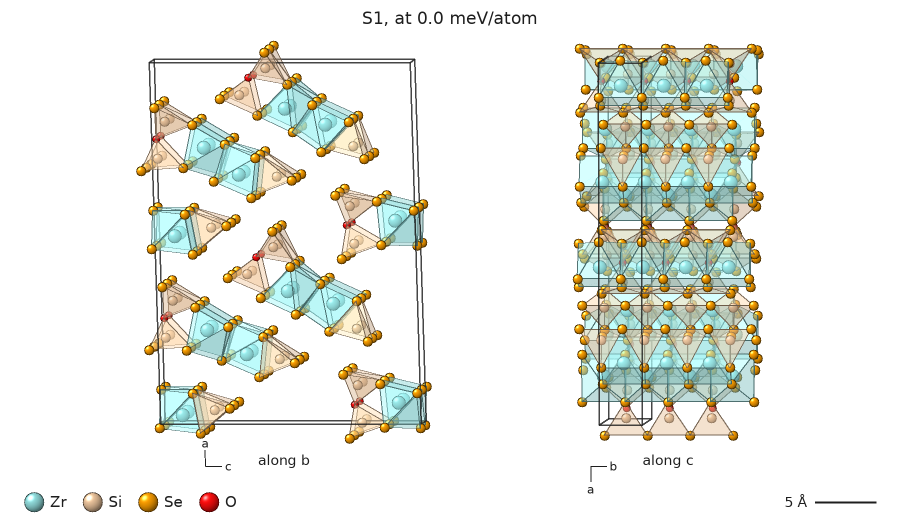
S1, at 0.0 meV/atom, seen along b (left) and along c (right), with its conventional cell outlined. Polyhedra are drawn round Zr and Si.

S2, with 45 atoms in the cell that was calculated:
P1; a 3.540, b 14.901, c 22.172, α 90.6, β 90.0, γ 96.8
Zr 0.558 0.125 0.076
Zr 0.017 0.044 0.917
Zr 0.870 0.754 0.489
Zr 0.334 0.682 0.327
Zr 0.724 0.463 0.810
Zr 0.214 0.444 0.645
Si 0.230 0.474 0.981
Si 0.104 0.218 0.236
Si 0.534 0.079 0.788
Si 0.999 0.008 0.223
Si 0.484 0.982 0.561
Si 0.766 0.546 0.233
Si 0.405 0.825 0.654
Si 0.323 0.661 0.918
Si 0.665 0.346 0.529
Se 0.189 0.394 0.894
Se 0.638 0.287 0.283
Se 0.115 0.240 0.135
Se 0.233 0.480 0.184
Se 0.581 0.173 0.869
Se 0.469 0.949 0.842
Se 0.088 0.187 0.997
Se 0.485 0.981 0.994
Se 0.710 0.434 0.040
Se 0.994 0.997 0.121
Se 0.032 0.079 0.558
Se 0.441 0.897 0.476
Se 0.144 0.304 0.469
Se 0.842 0.699 0.230
Se 0.760 0.535 0.334
Se 0.893 0.799 0.368
Se 0.311 0.636 0.447
Se 0.461 0.931 0.262
Se 0.350 0.715 0.581
Se 0.871 0.756 0.934
Se 0.296 0.609 0.822
Se 0.042 0.095 0.723
Se 0.739 0.495 0.554
Se 0.641 0.297 0.626
Se 0.766 0.548 0.701
Se 0.171 0.358 0.754
Se 0.897 0.809 0.718
O 0.284 0.582 0.968
O 0.050 0.111 0.249
O 0.454 0.923 0.622
Zr has 7 Se at 2.64–2.84 Å; Si has 4 Se/O at 1.62–2.30 Å.
Volume 25.80 Å³/atom. Energy +3.0 meV/atom.
By those neighbours, the Zr polyhedra share edges and faces with one another and form chains; the Si polyhedra share corners with one another and form chains. All the bonds between cations and anions together form chains.

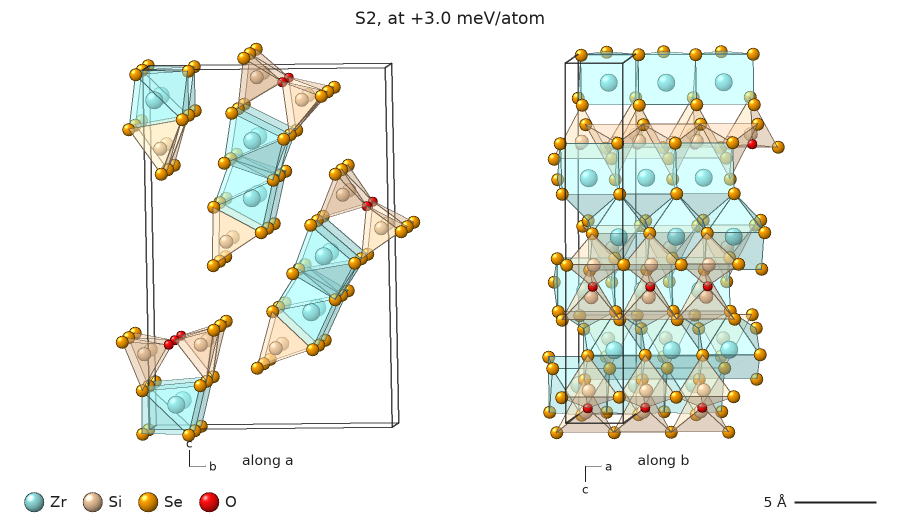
S2, at +3.0 meV/atom, seen along a (left) and along b (right), with its conventional cell outlined. Polyhedra are drawn round Zr and Si.

S3, with 45 atoms in the cell that was calculated:
P1; a 3.540, b 15.061, c 22.097, α 87.0, β 85.4, γ 83.3
Zr 0.707 0.646 0.921
Zr 0.093 0.714 0.083
Zr 0.734 0.975 0.541
Zr 0.085 0.178 0.636
Zr 0.779 0.229 0.196
Zr 0.142 0.368 0.330
Si 0.332 0.287 0.029
Si 0.324 0.574 0.759
Si 0.549 0.672 0.212
Si 0.213 0.781 0.775
Si 0.382 0.760 0.458
Si 0.488 0.253 0.756
Si 0.336 0.935 0.375
Si 0.419 0.081 0.061
Si 0.568 0.385 0.461
Se 0.261 0.334 0.126
Se 0.879 0.513 0.710
Se 0.292 0.538 0.860
Se 0.939 0.291 0.816
Se 0.633 0.584 0.131
Se 0.510 0.804 0.158
Se 0.201 0.579 0.001
Se 0.598 0.781 0.004
Se 0.827 0.348 0.978
Se 0.164 0.777 0.878
Se 0.931 0.665 0.455
Se 0.302 0.832 0.546
Se 0.028 0.400 0.527
Se 0.573 0.111 0.727
Se 0.504 0.316 0.660
Se 0.180 0.995 0.628
Se 0.638 0.160 0.548
Se 0.691 0.862 0.738
Se 0.249 0.035 0.449
Se 0.976 0.996 0.032
Se 0.361 0.097 0.163
Se 0.026 0.653 0.278
Se 0.657 0.264 0.404
Se 0.556 0.487 0.382
Se 0.249 0.200 0.284
Se 0.670 0.398 0.243
Se 0.856 0.960 0.311
O 0.388 0.178 0.026
O 0.276 0.682 0.748
O 0.375 0.832 0.401
Zr has 7 Se at 2.64–2.82 Å; Si has 4 Se/O at 1.62–2.30 Å.
Volume 25.89 Å³/atom. Energy +3.1 meV/atom.
By those neighbours, the Zr polyhedra share edges and faces with one another and form chains; the Si polyhedra share corners with one another and form chains. All the bonds between cations and anions together form chains.

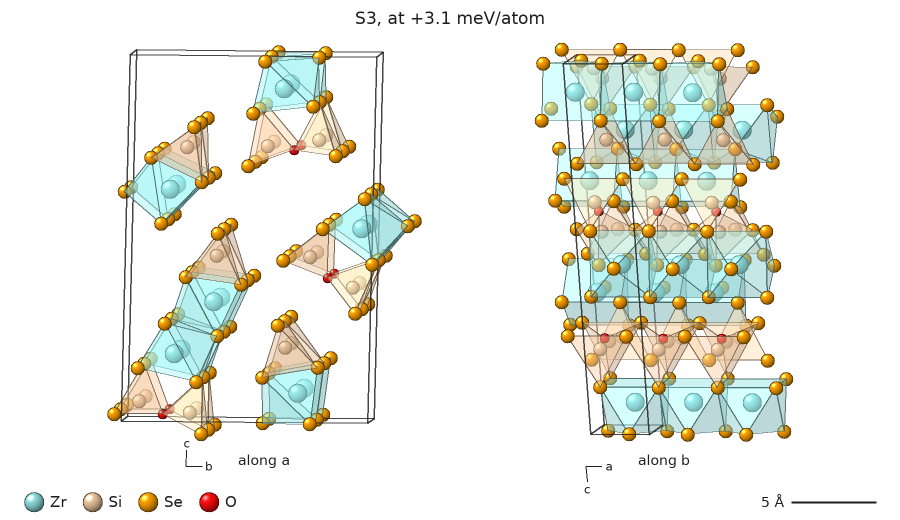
S3, at +3.1 meV/atom, seen along a (left) and along b (right), with its conventional cell outlined. Polyhedra are drawn round Zr and Si.

S4, with 30 atoms in the cell that was calculated:
P1; a 3.541, b 14.817, c 15.238, α 102.1, β 90.0, γ 96.8
Zr 0.610 0.210 0.259
Zr 0.080 0.150 0.010
Zr 0.857 0.701 0.637
Zr 0.314 0.617 0.388
Si 0.403 0.793 0.889
Si 0.041 0.068 0.435
Si 0.608 0.207 0.839
Si 0.147 0.283 0.512
Si 0.295 0.576 0.828
Si 0.829 0.648 0.206
Se 0.415 0.818 0.747
Se 0.499 0.983 0.467
Se 0.042 0.072 0.287
Se 0.336 0.661 0.114
Se 0.543 0.075 0.102
Se 0.538 0.065 0.876
Se 0.147 0.284 0.166
Se 0.649 0.290 0.982
Se 0.938 0.864 0.971
Se 0.165 0.321 0.375
Se 0.755 0.495 0.867
Se 0.291 0.570 0.678
Se 0.121 0.233 0.752
Se 0.764 0.516 0.262
Se 0.879 0.748 0.341
Se 0.783 0.554 0.489
Se 0.388 0.764 0.535
Se 0.680 0.348 0.596
O 0.348 0.682 0.887
O 0.092 0.171 0.500
Zr has 7 Se at 2.64–2.82 Å; Si has 4 Se/O at 1.62–2.30 Å.
Volume 25.86 Å³/atom. Energy +4.2 meV/atom.
By those neighbours, the Zr polyhedra share edges and faces with one another and form chains; the Si polyhedra share corners with one another and form chains. All the bonds between cations and anions together form chains.

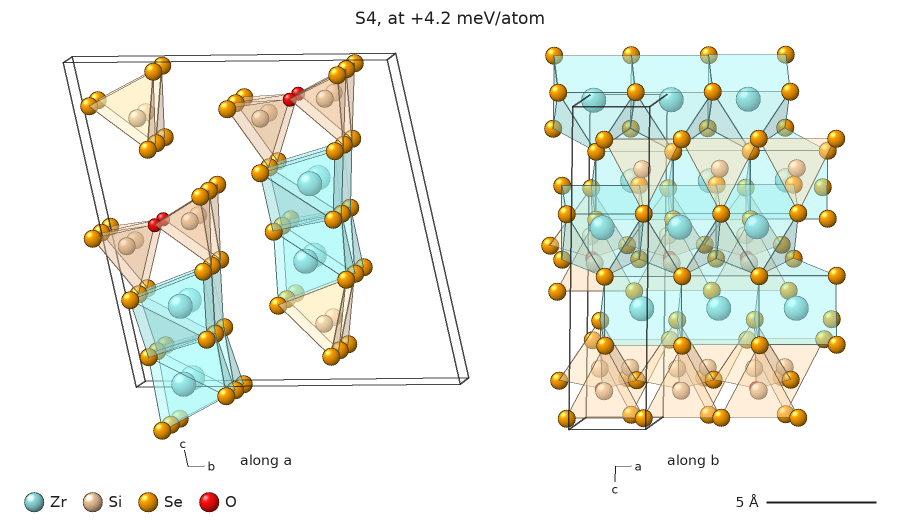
S4, at +4.2 meV/atom, seen along a (left) and along b (right), with its conventional cell outlined. Polyhedra are drawn round Zr and Si.

S5, with 45 atoms in the cell that was calculated:
P1; a 3.539, b 15.845, c 21.114, α 83.7, β 90.0, γ 83.6
Zr 0.543 0.935 0.080
Zr 0.087 0.846 0.925
Zr 0.877 0.264 0.485
Zr 0.325 0.369 0.317
Zr 0.785 0.448 0.796
Zr 0.212 0.596 0.646
Si 0.263 0.490 0.967
Si 0.096 0.829 0.248
Si 0.580 0.861 0.787
Si 0.997 0.028 0.237
Si 0.493 0.032 0.549
Si 0.752 0.515 0.221
Si 0.431 0.157 0.654
Si 0.359 0.297 0.948
Si 0.694 0.630 0.508
Se 0.239 0.541 0.863
Se 0.633 0.756 0.295
Se 0.102 0.818 0.142
Se 0.216 0.588 0.173
Se 0.636 0.747 0.863
Se 0.530 0.962 0.856
Se 0.614 0.793 0.014
Se 0.017 0.987 0.990
Se 0.736 0.545 0.018
Se 0.988 0.046 0.129
Se 0.038 0.942 0.542
Se 0.442 0.133 0.464
Se 0.185 0.649 0.439
Se 0.823 0.372 0.214
Se 0.757 0.504 0.329
Se 0.884 0.250 0.355
Se 0.317 0.385 0.446
Se 0.463 0.097 0.277
Se 0.371 0.277 0.584
Se 0.900 0.214 0.984
Se 0.348 0.319 0.840
Se 0.078 0.866 0.717
Se 0.756 0.507 0.574
Se 0.651 0.718 0.587
Se 0.294 0.430 0.705
Se 0.702 0.614 0.736
Se 0.931 0.156 0.723
O 0.314 0.386 0.979
O 0.047 0.927 0.264
O 0.473 0.072 0.617
Zr has 7 Se at 2.63–2.83 Å; Si has 4 Se/O at 1.62–2.30 Å.
Volume 25.99 Å³/atom. Energy +4.9 meV/atom.
By those neighbours, the Zr polyhedra share edges and faces with one another and form chains; the Si polyhedra share corners with one another and form chains. All the bonds between cations and anions together form chains.

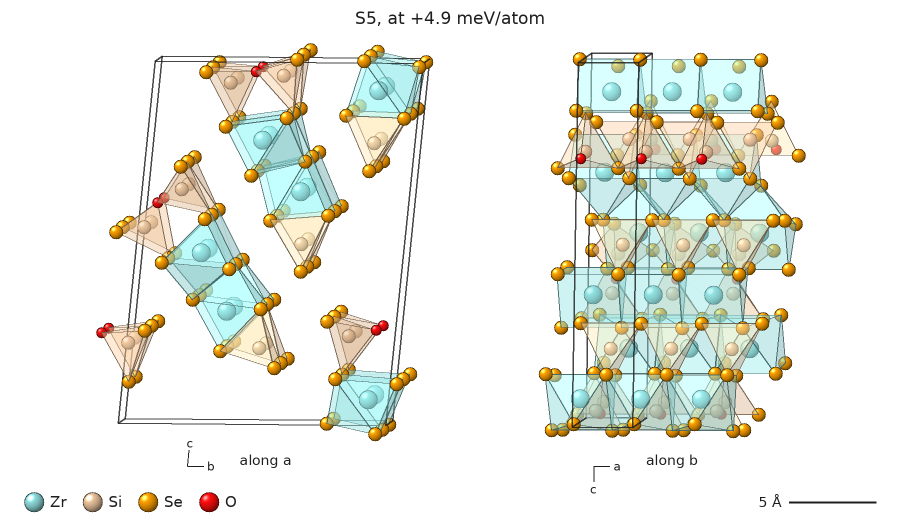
S5, at +4.9 meV/atom, seen along a (left) and along b (right), with its conventional cell outlined. Polyhedra are drawn round Zr and Si.

S6, with 45 atoms in the cell that was calculated:
P1; a 3.543, b 14.748, c 21.926, α 90.1, β 90.0, γ 90.1
Zr 0.800 0.650 0.940
Zr 0.301 0.690 0.105
Zr 0.797 0.924 0.565
Zr 0.299 0.165 0.629
Zr 0.800 0.187 0.159
Zr 0.302 0.300 0.311
Si 0.301 0.283 0.001
Si 0.299 0.604 0.769
Si 0.801 0.628 0.230
Si 0.300 0.808 0.807
Si 0.296 0.683 0.509
Si 0.800 0.275 0.742
Si 0.296 0.834 0.409
Si 0.300 0.071 0.005
Si 0.801 0.305 0.443
Se 0.301 0.308 0.103
Se 0.798 0.548 0.715
Se 0.299 0.554 0.867
Se 0.300 0.329 0.798
Se 0.800 0.552 0.141
Se 0.801 0.769 0.188
Se 0.300 0.568 0.011
Se 0.801 0.772 0.036
Se 0.801 0.354 0.956
Se 0.300 0.788 0.909
Se 0.795 0.586 0.514
Se 0.296 0.782 0.588
Se 0.301 0.322 0.510
Se 0.799 0.125 0.726
Se 0.800 0.312 0.642
Se 0.298 0.978 0.647
Se 0.799 0.111 0.547
Se 0.800 0.896 0.780
Se 0.297 0.957 0.470
Se 0.800 0.996 0.964
Se 0.300 0.063 0.109
Se 0.301 0.599 0.294
Se 0.801 0.187 0.378
Se 0.802 0.416 0.373
Se 0.301 0.141 0.245
Se 0.802 0.345 0.228
Se 0.796 0.843 0.343
O 0.300 0.176 0.984
O 0.299 0.714 0.768
O 0.296 0.738 0.445
Zr has 7 Se at 2.63–2.84 Å; Si has 4 Se/O at 1.62–2.31 Å.
Volume 25.46 Å³/atom. Energy +5.0 meV/atom.
By those neighbours, the Zr polyhedra share edges and faces with one another and form chains; the Si polyhedra share corners with one another and form chains. All the bonds between cations and anions together form chains.

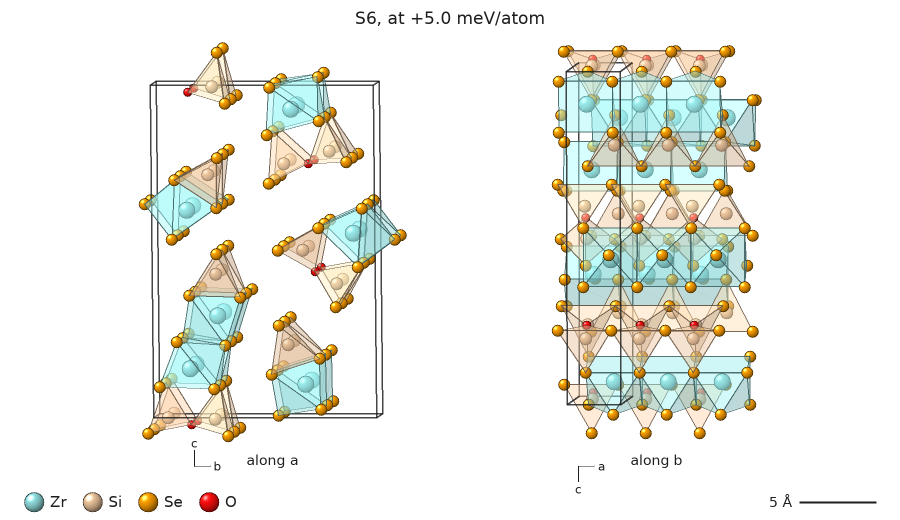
S6, at +5.0 meV/atom, seen along a (left) and along b (right), with its conventional cell outlined. Polyhedra are drawn round Zr and Si.

S7, with 30 atoms in the cell that was calculated:
Cm; a 29.183, b 3.543, c 15.731, α 90.0, β 104.1, γ 90.0
Zr 2a 0.396 0.000 0.746
Zr 2a 0.416 0.500 0.989
Zr 2a 0.178 0.000 0.367
Zr 2a 0.161 0.500 0.595
Si 2a 0.098 0.500 0.142
Si 2a 0.475 0.500 0.592
Si 2a 0.377 0.000 0.144
Si 2a 0.368 0.500 0.499
Si 2a 0.205 0.500 0.144
Si 2a 0.202 0.000 0.783
Se 2a 0.105 0.500 0.289
Se 2a 0.019 0.500 0.565
Se 2a 0.469 0.500 0.732
Se 2a 0.221 0.500 0.877
Se 2a 0.459 0.000 0.911
Se 2a 0.452 0.000 0.127
Se 2a 0.354 0.500 0.827
Se 2a 0.342 0.000 0.999
Se 2a 0.054 0.000 0.075
Se 2a 0.344 0.500 0.626
Se 2a 0.236 0.000 0.085
Se 2a 0.229 0.500 0.291
Se 2a 0.359 0.500 0.223
Se 2a 0.235 0.000 0.668
Se 2a 0.126 0.000 0.701
Se 2a 0.221 0.500 0.484
Se 2a 0.117 0.000 0.478
Se 2a 0.336 0.000 0.414
O 2a 0.148 0.500 0.114
O 2a 0.425 0.500 0.520
Zr has 7 Se at 2.65–2.82 Å; Si has 4 Se/O at 1.62–2.29 Å.
Volume 26.30 Å³/atom. Energy +5.2 meV/atom.
By those neighbours, the Zr polyhedra share edges and faces with one another and form chains; the Si polyhedra share corners with one another and form chains. All the bonds between cations and anions together form chains.

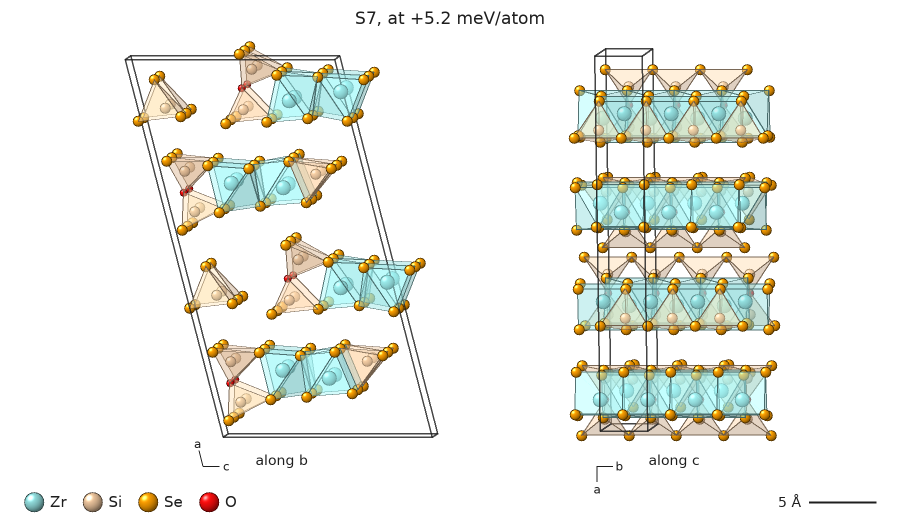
S7, at +5.2 meV/atom, seen along b (left) and along c (right), with its conventional cell outlined. Polyhedra are drawn round Zr and Si.

S8, with 60 atoms in the cell that was calculated:
Cm; a 29.411, b 3.542, c 31.634, α 90.0, β 104.4, γ 90.0
Zr 2a 0.066 0.500 0.625
Zr 2a 0.120 0.000 0.531
Zr 2a 0.308 0.500 0.818
Zr 2a 0.333 0.000 0.709
Zr 2a 0.586 0.000 0.123
Zr 2a 0.563 0.500 0.001
Zr 2a 0.811 0.000 0.306
Zr 2a 0.818 0.500 0.190
Si 2a 0.380 0.000 0.933
Si 2a 0.008 0.000 0.719
Si 2a 0.097 0.500 0.922
Si 2a 0.117 0.000 0.746
Si 2a 0.273 0.000 0.925
Si 2a 0.298 0.500 0.614
Si 2a 0.903 0.500 0.411
Si 2a 0.009 0.000 0.200
Si 2a 0.115 0.500 0.438
Si 2a 0.116 0.000 0.247
Si 2a 0.800 0.500 0.422
Si 2a 0.774 0.000 0.098
Se 2a 0.378 0.000 0.861
Se 2a 0.969 0.500 0.740
Se 2a 0.002 0.000 0.647
Se 2a 0.281 0.000 0.566
Se 2a 0.023 0.500 0.933
Se 2a 0.134 0.500 0.994
Se 2a 0.039 0.000 0.561
Se 2a 0.146 0.500 0.594
Se 2a 0.423 0.500 0.968
Se 2a 0.129 0.000 0.678
Se 2a 0.238 0.500 0.950
Se 2a 0.254 0.000 0.852
Se 2a 0.113 0.000 0.882
Se 2a 0.261 0.500 0.669
Se 2a 0.871 0.000 0.658
Se 2a 0.268 0.000 0.758
Se 2a 0.373 0.500 0.769
Se 2a 0.154 0.500 0.785
Se 2a 0.885 0.500 0.337
Se 2a 0.964 0.500 0.212
Se 2a 0.015 0.000 0.130
Se 2a 0.753 0.500 0.051
Se 2a 0.059 0.500 0.475
Se 2a 0.176 0.500 0.498
Se 2a 0.522 0.000 0.042
Se 2a 0.627 0.500 0.082
Se 2a 0.950 0.000 0.437
Se 2a 0.639 0.500 0.183
Se 2a 0.775 0.000 0.456
Se 2a 0.766 0.500 0.350
Se 2a 0.115 0.000 0.391
Se 2a 0.743 0.000 0.156
Se 2a 0.851 0.000 0.136
Se 2a 0.763 0.500 0.249
Se 2a 0.865 0.000 0.246
Se 2a 0.647 0.000 0.290
O 2a 0.329 0.000 0.944
O 2a 0.062 0.000 0.746
O 2a 0.857 0.500 0.431
O 2a 0.059 0.000 0.236
Zr has 7 Se at 2.64–2.81 Å; Si has 4 Se/O at 1.62–2.30 Å.
Volume 26.60 Å³/atom. Energy +6.6 meV/atom.
By those neighbours, the Zr polyhedra share edges and faces with one another and form chains; the Si polyhedra share corners with one another and form chains. All the bonds between cations and anions together form chains.

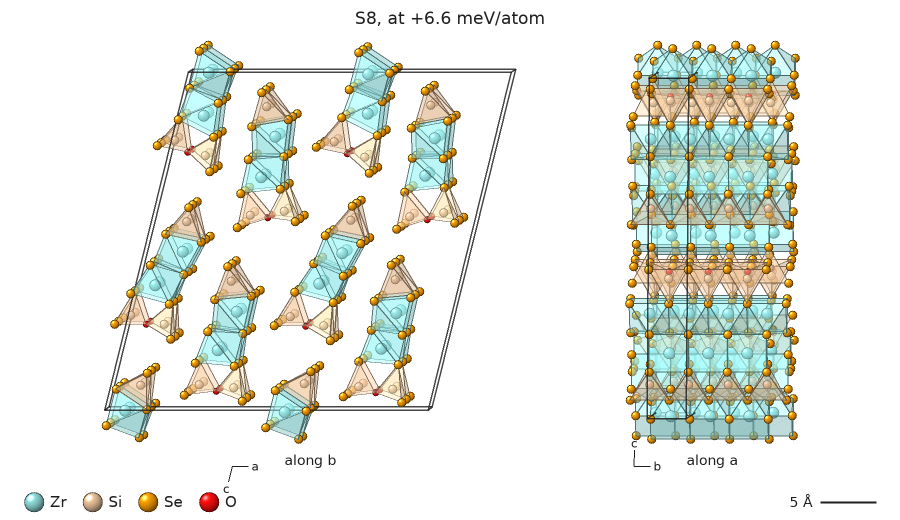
S8, at +6.6 meV/atom, seen along b (left) and along a (right), with its conventional cell outlined. Polyhedra are drawn round Zr and Si.

S9, with 60 atoms in the cell that was calculated:
Pm; a 15.316, b 3.542, c 29.728, α 90.0, β 100.7, γ 90.0
Zr 1a 0.062 0.000 0.340
Zr 1b 0.297 0.500 0.401
Zr 1b 0.451 0.500 0.089
Zr 1a 0.694 0.000 0.088
Zr 1b 0.610 0.500 0.836
Zr 1a 0.859 0.000 0.874
Zr 1a 0.001 0.000 0.583
Zr 1b 0.246 0.500 0.615
Si 1a 0.323 0.000 0.183
Si 1b 0.827 0.500 0.273
Si 1a 0.486 0.000 0.399
Si 1b 0.847 0.500 0.380
Si 1a 0.204 0.000 0.085
Si 1b 0.838 0.500 0.037
Si 1b 0.820 0.500 0.652
Si 1a 0.362 0.000 0.791
Si 1b 0.037 0.500 0.852
Si 1a 0.418 0.000 0.898
Si 1b 0.750 0.500 0.546
Si 1a 0.423 0.000 0.592
Se 1a 0.457 0.000 0.161
Se 1a 0.760 0.000 0.232
Se 1b 0.976 0.500 0.275
Se 1a 0.912 0.000 0.012
Se 1a 0.365 0.000 0.343
Se 1a 0.411 0.000 0.458
Se 1b 0.177 0.500 0.320
Se 1a 0.184 0.000 0.423
Se 1b 0.314 0.500 0.230
Se 1b 0.997 0.500 0.398
Se 1b 0.113 0.500 0.063
Se 1a 0.321 0.000 0.048
Se 1b 0.581 0.500 0.397
Se 1b 0.689 0.500 0.014
Se 1b 0.837 0.500 0.114
Se 1a 0.523 0.000 0.040
Se 1b 0.626 0.500 0.137
Se 1a 0.792 0.000 0.414
Se 1b 0.967 0.500 0.650
Se 1b 0.282 0.500 0.757
Se 1a 0.504 0.000 0.779
Se 1b 0.513 0.500 0.581
Se 1b 0.900 0.500 0.807
Se 1b 0.988 0.500 0.919
Se 1a 0.711 0.000 0.804
Se 1b 0.758 0.500 0.906
Se 1a 0.785 0.000 0.694
Se 1a 0.568 0.000 0.902
Se 1a 0.668 0.000 0.514
Se 1b 0.888 0.500 0.528
Se 1a 0.126 0.000 0.842
Se 1a 0.286 0.000 0.548
Se 1a 0.376 0.000 0.660
Se 1b 0.097 0.500 0.547
Se 1a 0.151 0.000 0.651
Se 1b 0.375 0.500 0.937
O 1a 0.240 0.000 0.140
O 1b 0.808 0.500 0.325
O 1b 0.758 0.500 0.601
O 1a 0.363 0.000 0.846
Zr has 7 Se at 2.64–2.82 Å; Si has 4 Se/O at 1.62–2.30 Å.
Volume 26.40 Å³/atom. Energy +6.8 meV/atom.
By those neighbours, the Zr polyhedra share edges and faces with one another and form chains; the Si polyhedra share corners with one another and form chains. All the bonds between cations and anions together form chains.

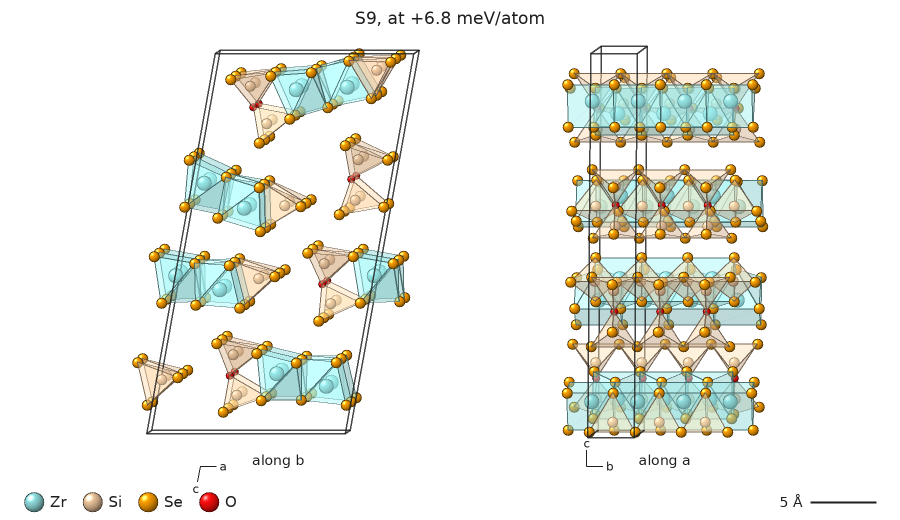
S9, at +6.8 meV/atom, seen along b (left) and along a (right), with its conventional cell outlined. Polyhedra are drawn round Zr and Si.

S10, with 60 atoms in the cell that was calculated:
Cm; a 31.113, b 3.539, c 30.052, α 90.0, β 109.1, γ 90.0
Zr 2a 0.923 0.500 0.368
Zr 2a 0.869 0.000 0.461
Zr 2a 0.682 0.500 0.201
Zr 2a 0.153 0.500 0.312
Zr 2a 0.432 0.000 0.871
Zr 2a 0.392 0.500 0.975
Zr 2a 0.153 0.000 0.688
Zr 2a 0.192 0.500 0.820
Si 2a 0.611 0.000 0.074
Si 2a 0.983 0.000 0.277
Si 2a 0.908 0.500 0.075
Si 2a 0.876 0.000 0.237
Si 2a 0.716 0.000 0.091
Si 2a 0.179 0.000 0.414
Si 2a 0.104 0.500 0.555
Si 2a 0.976 0.000 0.768
Si 2a 0.873 0.500 0.559
Si 2a 0.370 0.500 0.743
Si 2a 0.211 0.500 0.598
Si 2a 0.171 0.000 0.908
Se 2a 0.614 0.000 0.150
Se 2a 0.020 0.500 0.258
Se 2a 0.986 0.000 0.353
Se 2a 0.191 0.500 0.465
Se 2a 0.956 0.500 0.033
Se 2a 0.843 0.500 0.013
Se 2a 0.947 0.000 0.437
Se 2a 0.845 0.500 0.392
Se 2a 0.570 0.500 0.035
Se 2a 0.863 0.000 0.306
Se 2a 0.748 0.500 0.066
Se 2a 0.734 0.000 0.171
Se 2a 0.916 0.000 0.126
Se 2a 0.720 0.500 0.365
Se 2a 0.110 0.000 0.357
Se 2a 0.719 0.000 0.269
Se 2a 0.116 0.000 0.245
Se 2a 0.842 0.500 0.192
Se 2a 0.094 0.500 0.627
Se 2a 0.010 0.500 0.745
Se 2a 0.989 0.000 0.847
Se 2a 0.160 0.500 0.952
Se 2a 0.928 0.500 0.525
Se 2a 0.814 0.500 0.490
Se 2a 0.463 0.500 0.939
Se 2a 0.360 0.000 0.906
Se 2a 0.069 0.000 0.510
Se 2a 0.367 0.500 0.816
Se 2a 0.249 0.000 0.581
Se 2a 0.217 0.500 0.676
Se 2a 0.873 0.000 0.608
Se 2a 0.225 0.000 0.774
Se 2a 0.238 0.000 0.893
Se 2a 0.122 0.500 0.736
Se 2a 0.126 0.000 0.832
Se 2a 0.330 0.000 0.702
O 2a 0.661 0.000 0.068
O 2a 0.930 0.000 0.243
O 2a 0.158 0.500 0.564
O 2a 0.922 0.000 0.740
Zr has 7 Se at 2.64–2.82 Å; Si has 4 Se/O at 1.61–2.30 Å.
Volume 26.06 Å³/atom. Energy +8.2 meV/atom.
By those neighbours, the Zr polyhedra share edges and faces with one another and form chains; the Si polyhedra share corners with one another and form chains. All the bonds between cations and anions together form chains.

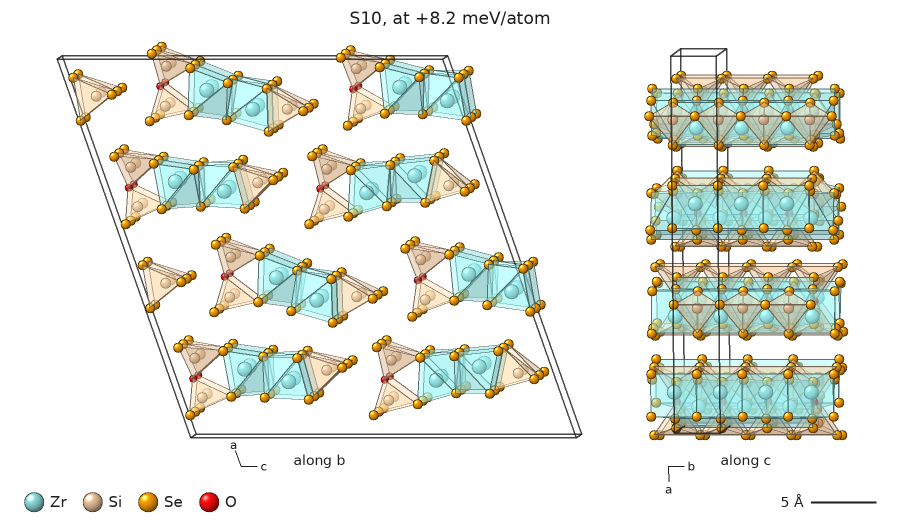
S10, at +8.2 meV/atom, seen along b (left) and along c (right), with its conventional cell outlined. Polyhedra are drawn round Zr and Si.

S11, with 60 atoms in the cell that was calculated:
Cm; a 31.303, b 3.541, c 30.712, α 90.0, β 110.6, γ 90.0
Zr 2a 0.930 0.500 0.367
Zr 2a 0.876 0.000 0.457
Zr 2a 0.685 0.500 0.207
Zr 2a 0.658 0.000 0.315
Zr 2a 0.429 0.000 0.866
Zr 2a 0.375 0.500 0.956
Zr 2a 0.185 0.000 0.707
Zr 2a 0.157 0.500 0.815
Si 2a 0.612 0.000 0.080
Si 2a 0.988 0.000 0.278
Si 2a 0.879 0.500 0.052
Si 2a 0.881 0.000 0.237
Si 2a 0.717 0.000 0.099
Si 2a 0.186 0.000 0.416
Si 2a 0.112 0.500 0.580
Si 2a 0.987 0.000 0.777
Si 2a 0.881 0.500 0.553
Si 2a 0.881 0.000 0.737
Si 2a 0.216 0.500 0.599
Si 2a 0.184 0.000 0.916
Se 2a 0.617 0.000 0.155
Se 2a 0.025 0.500 0.261
Se 2a 0.992 0.000 0.353
Se 2a 0.198 0.500 0.466
Se 2a 0.934 0.500 0.021
Se 2a 0.319 0.000 0.983
Se 2a 0.955 0.000 0.436
Se 2a 0.851 0.500 0.389
Se 2a 0.569 0.500 0.042
Se 2a 0.869 0.000 0.305
Se 2a 0.749 0.500 0.075
Se 2a 0.737 0.000 0.177
Se 2a 0.879 0.000 0.100
Se 2a 0.727 0.500 0.368
Se 2a 0.116 0.000 0.359
Se 2a 0.723 0.000 0.274
Se 2a 0.121 0.000 0.249
Se 2a 0.846 0.500 0.193
Se 2a 0.116 0.500 0.655
Se 2a 0.024 0.500 0.760
Se 2a 0.991 0.000 0.852
Se 2a 0.197 0.500 0.966
Se 2a 0.936 0.500 0.522
Se 2a 0.821 0.500 0.485
Se 2a 0.453 0.500 0.935
Se 2a 0.350 0.000 0.888
Se 2a 0.069 0.000 0.541
Se 2a 0.368 0.500 0.805
Se 2a 0.249 0.000 0.575
Se 2a 0.237 0.500 0.677
Se 2a 0.881 0.000 0.601
Se 2a 0.225 0.000 0.868
Se 2a 0.115 0.000 0.858
Se 2a 0.223 0.500 0.774
Se 2a 0.120 0.000 0.748
Se 2a 0.345 0.000 0.692
O 2a 0.662 0.000 0.074
O 2a 0.935 0.000 0.244
O 2a 0.161 0.500 0.574
O 2a 0.934 0.000 0.743
Zr has 7 Se at 2.64–2.82 Å; Si has 4 Se/O at 1.62–2.30 Å.
Volume 26.55 Å³/atom. Energy +9.1 meV/atom.
By those neighbours, the Zr polyhedra share edges and faces with one another and form chains; the Si polyhedra share corners with one another and form chains. All the bonds between cations and anions together form chains.

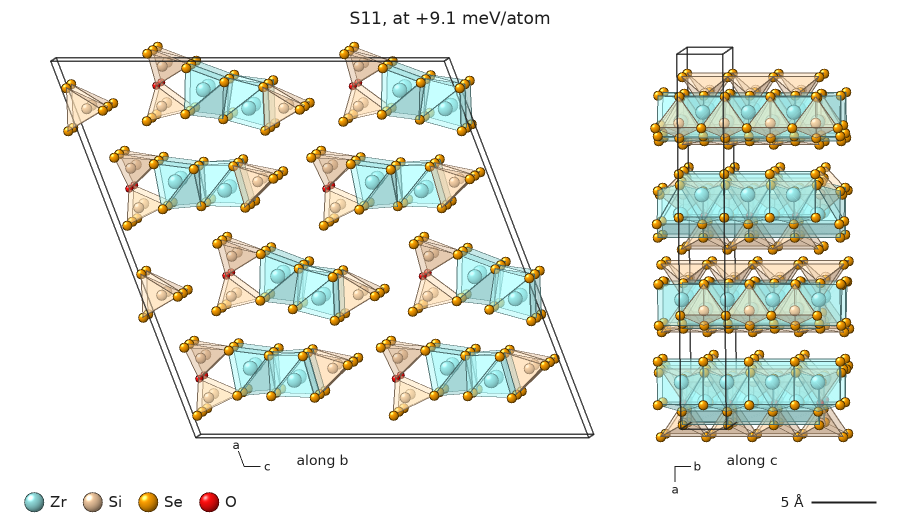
S11, at +9.1 meV/atom, seen along b (left) and along c (right), with its conventional cell outlined. Polyhedra are drawn round Zr and Si.

S12, with 45 atoms in the cell that was calculated:
P1; a 3.530, b 14.819, c 21.710, α 90.3, β 90.3, γ 96.7
Zr 0.560 0.133 0.917
Zr 0.026 0.051 0.078
Zr 0.857 0.747 0.507
Zr 0.324 0.684 0.668
Zr 0.759 0.523 0.200
Zr 0.188 0.373 0.340
Si 0.233 0.480 0.030
Si 0.102 0.230 0.756
Si 0.551 0.090 0.210
Si 0.998 0.018 0.765
Si 0.464 0.952 0.498
Si 0.765 0.556 0.769
Si 0.412 0.833 0.349
Si 0.336 0.686 0.066
Si 0.681 0.351 0.474
Se 0.207 0.422 0.127
Se 0.635 0.300 0.710
Se 0.115 0.250 0.859
Se 0.236 0.494 0.822
Se 0.592 0.182 0.127
Se 0.482 0.957 0.155
Se 0.093 0.194 0.998
Se 0.491 0.988 0.998
Se 0.704 0.424 0.975
Se 0.995 0.005 0.869
Se 0.002 0.027 0.541
Se 0.177 0.339 0.541
Se 0.840 0.710 0.767
Se 0.752 0.536 0.666
Se 0.881 0.801 0.625
Se 0.292 0.624 0.547
Se 0.459 0.942 0.723
Se 0.338 0.708 0.411
Se 0.879 0.774 0.037
Se 0.326 0.661 0.169
Se 0.061 0.106 0.276
Se 0.559 0.971 0.395
Se 0.740 0.476 0.413
Se 0.629 0.249 0.395
Se 0.272 0.545 0.289
Se 0.674 0.349 0.250
Se 0.904 0.822 0.282
O 0.287 0.590 0.029
O 0.396 0.844 0.511
O 0.048 0.122 0.741
Zr has 7 Se/O at 2.25–2.82 Å; Si has 4 Se/O at 1.62–2.30 Å.
Volume 25.06 Å³/atom. Energy +9.8 meV/atom.
By those neighbours, the Zr polyhedra share edges and faces with one another and form chains; the Si polyhedra share corners with one another and form chains. All the bonds between cations and anions together form chains.

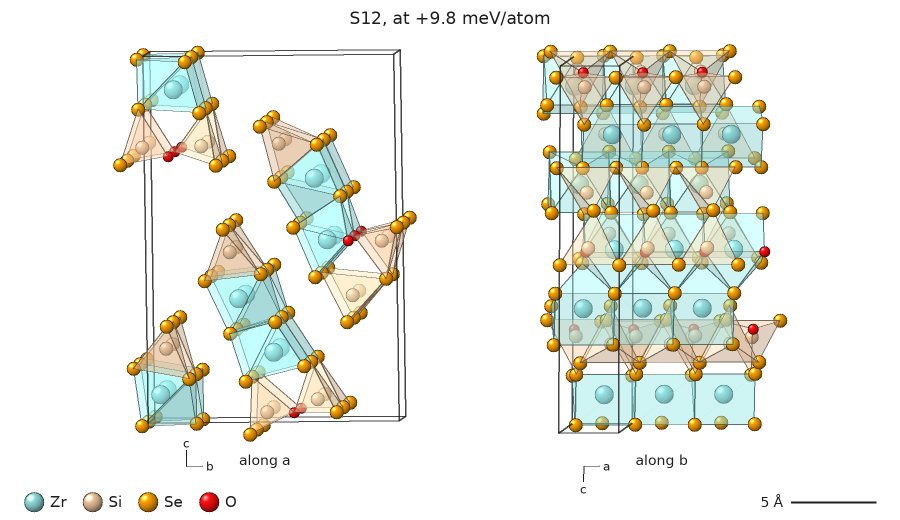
S12, at +9.8 meV/atom, seen along a (left) and along b (right), with its conventional cell outlined. Polyhedra are drawn round Zr and Si.

S13, with 30 atoms in the cell that was calculated:
P1; a 3.541, b 14.707, c 15.320, α 88.4, β 90.0, γ 90.0
Zr 0.993 0.695 0.096
Zr 0.492 0.767 0.327
Zr 0.992 0.174 0.367
Zr 0.492 0.233 0.599
Si 0.492 0.313 0.160
Si 0.493 0.618 0.861
Si 0.992 0.731 0.514
Si 0.493 0.828 0.883
Si 0.492 0.104 0.132
Si 0.992 0.183 0.784
Se 0.492 0.309 0.308
Se 0.994 0.551 0.795
Se 0.493 0.586 0.007
Se 0.492 0.160 0.877
Se 0.993 0.636 0.399
Se 0.992 0.862 0.432
Se 0.493 0.627 0.209
Se 0.993 0.834 0.214
Se 0.992 0.396 0.108
Se 0.493 0.826 0.031
Se 0.993 0.040 0.062
Se 0.492 0.066 0.276
Se 0.492 0.715 0.608
Se 0.992 0.098 0.663
Se 0.992 0.319 0.711
Se 0.492 0.100 0.477
Se 0.992 0.308 0.491
Se 0.993 0.911 0.830
O 0.492 0.213 0.118
O 0.493 0.727 0.843
Zr has 7 Se at 2.64–2.82 Å; Si has 4 Se/O at 1.62–2.30 Å.
Volume 26.58 Å³/atom. Energy +9.8 meV/atom.
By those neighbours, the Zr polyhedra share edges and faces with one another and form chains; the Si polyhedra share corners with one another and form chains. All the bonds between cations and anions together form chains.

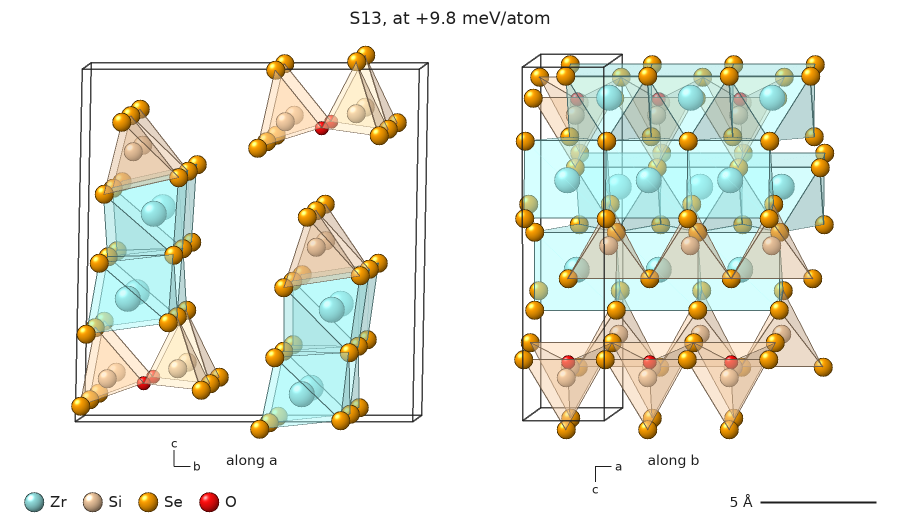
S13, at +9.8 meV/atom, seen along a (left) and along b (right), with its conventional cell outlined. Polyhedra are drawn round Zr and Si.

S14, with 30 atoms in the cell that was calculated:
Cm; a 30.466, b 3.541, c 15.624, α 90.0, β 107.4, γ 90.0
Zr 2a 0.568 0.000 0.249
Zr 2a 0.617 0.500 0.058
Zr 2a 0.818 0.000 0.611
Zr 2a 0.841 0.500 0.391
Si 2a 0.894 0.500 0.849
Si 2a 0.515 0.500 0.438
Si 2a 0.611 0.000 0.868
Si 2a 0.622 0.500 0.497
Si 2a 0.790 0.500 0.830
Si 2a 0.808 0.000 0.196
Se 2a 0.888 0.500 0.700
Se 2a 0.978 0.500 0.478
Se 2a 0.507 0.500 0.289
Se 2a 0.793 0.500 0.098
Se 2a 0.556 0.000 0.939
Se 2a 0.671 0.000 0.995
Se 2a 0.541 0.500 0.117
Se 2a 0.645 0.000 0.188
Se 2a 0.938 0.000 0.917
Se 2a 0.632 0.500 0.359
Se 2a 0.758 0.000 0.881
Se 2a 0.768 0.500 0.679
Se 2a 0.610 0.500 0.774
Se 2a 0.770 0.000 0.300
Se 2a 0.880 0.000 0.295
Se 2a 0.778 0.500 0.485
Se 2a 0.881 0.000 0.515
Se 2a 0.660 0.000 0.578
O 2a 0.845 0.500 0.870
O 2a 0.569 0.500 0.496
Zr has 7 Se at 2.64–2.82 Å; Si has 4 Se/O at 1.62–2.30 Å.
Volume 26.80 Å³/atom. Energy +10.3 meV/atom.
By those neighbours, the Zr polyhedra share edges and faces with one another and form chains; the Si polyhedra share corners with one another and form chains. All the bonds between cations and anions together form chains.

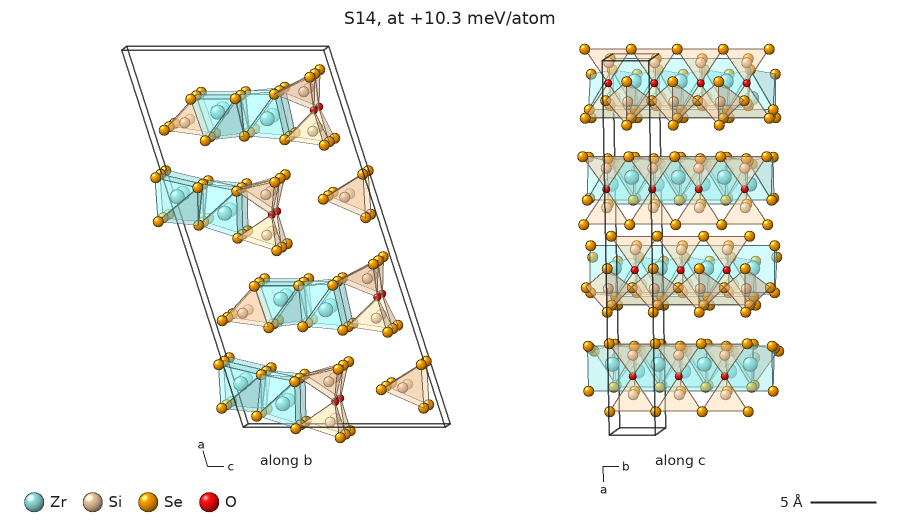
S14, at +10.3 meV/atom, seen along b (left) and along c (right), with its conventional cell outlined. Polyhedra are drawn round Zr and Si.

S15, with 30 atoms in the cell that was calculated:
P1; a 3.541, b 15.175, c 15.831, α 106.4, β 90.1, γ 96.6
Zr 0.457 0.326 0.755
Zr 0.911 0.230 0.947
Zr 0.205 0.828 0.381
Zr 0.687 0.790 0.602
Si 0.625 0.668 0.152
Si 0.009 0.433 0.566
Si 0.419 0.245 0.135
Si 0.901 0.217 0.511
Si 0.728 0.877 0.160
Si 0.224 0.862 0.792
Se 0.634 0.687 0.299
Se 0.545 0.508 0.525
Se 0.017 0.449 0.713
Se 0.741 0.897 0.888
Se 0.472 0.354 0.061
Se 0.358 0.123 0.011
Se 0.986 0.383 0.884
Se 0.381 0.173 0.819
Se 0.080 0.579 0.088
Se 0.893 0.199 0.649
Se 0.258 0.937 0.105
Se 0.754 0.927 0.309
Se 0.921 0.248 0.228
Se 0.258 0.933 0.685
Se 0.151 0.715 0.701
Se 0.748 0.912 0.502
Se 0.145 0.705 0.482
Se 0.363 0.141 0.432
O 0.673 0.765 0.127
O 0.954 0.325 0.511
Zr has 7 Se at 2.64–2.82 Å; Si has 4 Se/O at 1.62–2.30 Å.
Volume 27.00 Å³/atom. Energy +10.3 meV/atom.
By those neighbours, the Zr polyhedra share edges and faces with one another and form chains; the Si polyhedra share corners with one another and form chains. All the bonds between cations and anions together form chains.

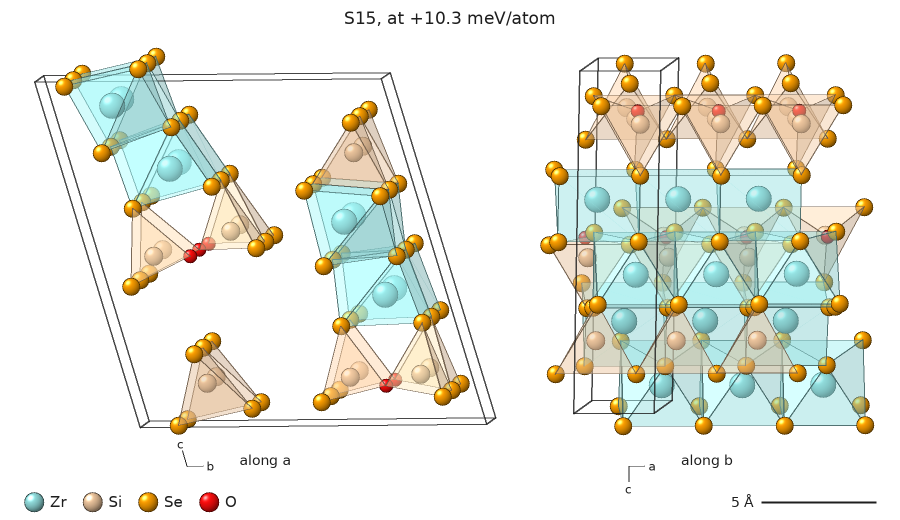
S15, at +10.3 meV/atom, seen along a (left) and along b (right), with its conventional cell outlined. Polyhedra are drawn round Zr and Si.

S16, with 45 atoms in the cell that was calculated:
P1; a 3.533, b 15.430, c 20.280, α 89.5, β 89.9, γ 83.5
Zr 0.558 0.883 0.111
Zr 0.039 0.921 0.933
Zr 0.881 0.235 0.474
Zr 0.336 0.331 0.306
Zr 0.770 0.451 0.799
Zr 0.198 0.594 0.650
Si 0.239 0.523 0.980
Si 0.052 0.893 0.287
Si 0.564 0.872 0.795
Si 0.977 0.045 0.189
Si 0.494 0.005 0.537
Si 0.760 0.483 0.220
Si 0.424 0.144 0.648
Si 0.358 0.286 0.947
Si 0.686 0.623 0.508
Se 0.216 0.551 0.870
Se 0.564 0.867 0.355
Se 0.099 0.799 0.200
Se 0.224 0.558 0.175
Se 0.367 0.389 0.026
Se 0.604 0.791 0.889
Se 0.499 0.004 0.846
Se 0.100 0.799 0.036
Se 0.500 0.999 0.010
Se 0.699 0.601 0.021
Se 0.041 0.911 0.530
Se 0.449 0.098 0.450
Se 0.177 0.641 0.437
Se 0.834 0.339 0.199
Se 0.766 0.470 0.330
Se 0.895 0.210 0.339
Se 0.322 0.356 0.440
Se 0.432 0.137 0.177
Se 0.368 0.259 0.577
Se 0.903 0.193 0.966
Se 0.333 0.323 0.839
Se 0.074 0.853 0.724
Se 0.747 0.499 0.570
Se 0.638 0.715 0.594
Se 0.280 0.427 0.703
Se 0.686 0.618 0.745
Se 0.920 0.152 0.719
O 0.014 0.970 0.134
O 0.002 0.994 0.260
O 0.470 0.054 0.608
Zr has 7 Se/O at 2.27–2.82 Å; Si has 4 Se/O at 1.62–2.30 Å.
Volume 24.41 Å³/atom. Energy +10.8 meV/atom.
By those neighbours, the Zr polyhedra share edges and faces with one another and form chains; the Si polyhedra share corners with one another and form chains. All the bonds between cations and anions together form chains.

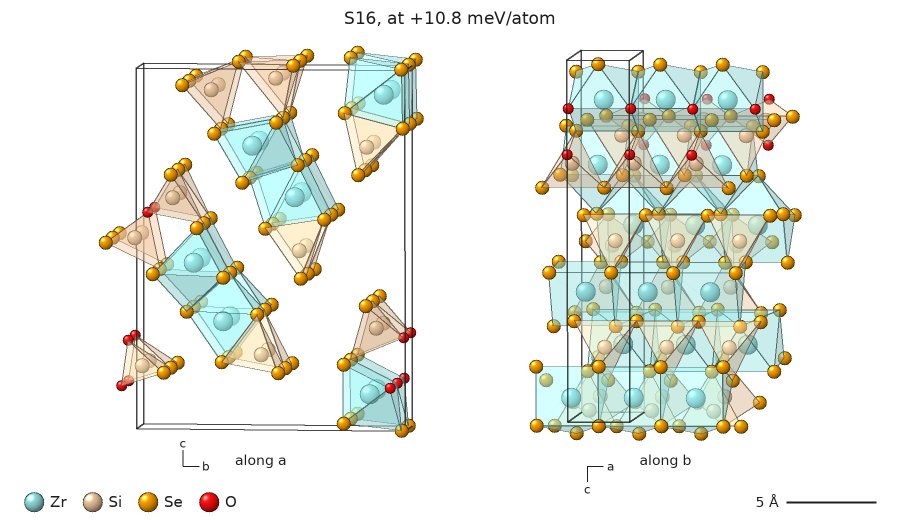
S16, at +10.8 meV/atom, seen along a (left) and along b (right), with its conventional cell outlined. Polyhedra are drawn round Zr and Si.

S17, with 45 atoms in the cell that was calculated:
P1; a 3.539, b 14.631, c 25.537, α 74.4, β 90.0, γ 90.0
Zr 0.731 0.542 0.305
Zr 0.233 0.800 0.289
Zr 0.724 0.521 0.605
Zr 0.225 0.785 0.554
Zr 0.728 0.468 0.938
Zr 0.227 0.712 0.847
Si 0.228 0.372 0.088
Si 0.231 0.282 0.313
Si 0.733 0.996 0.223
Si 0.231 0.331 0.425
Si 0.224 0.252 0.650
Si 0.725 0.959 0.466
Si 0.224 0.353 0.744
Si 0.228 0.214 0.026
Si 0.727 0.842 0.739
Se 0.227 0.500 0.015
Se 0.731 0.200 0.292
Se 0.231 0.435 0.263
Se 0.233 0.095 0.190
Se 0.732 0.857 0.201
Se 0.733 0.931 0.314
Se 0.232 0.654 0.241
Se 0.732 0.690 0.353
Se 0.728 0.379 0.144
Se 0.232 0.491 0.393
Se 0.724 0.158 0.642
Se 0.224 0.390 0.583
Se 0.225 0.047 0.423
Se 0.725 0.804 0.466
Se 0.725 0.932 0.558
Se 0.225 0.611 0.532
Se 0.725 0.697 0.627
Se 0.731 0.279 0.482
Se 0.225 0.505 0.692
Se 0.728 0.113 0.037
Se 0.228 0.319 0.943
Se 0.227 0.910 0.685
Se 0.727 0.682 0.768
Se 0.727 0.867 0.823
Se 0.227 0.520 0.858
Se 0.727 0.663 0.926
Se 0.724 0.327 0.803
O 0.228 0.272 0.072
O 0.231 0.278 0.377
O 0.224 0.275 0.709
Zr has 7 Se at 2.64–2.82 Å; Si has 4 Se/O at 1.61–2.30 Å.
Volume 28.30 Å³/atom. Energy +11.0 meV/atom.
By those neighbours, the Zr polyhedra share edges and faces with one another and form chains; the Si polyhedra share corners with one another and form chains. All the bonds between cations and anions together form chains.

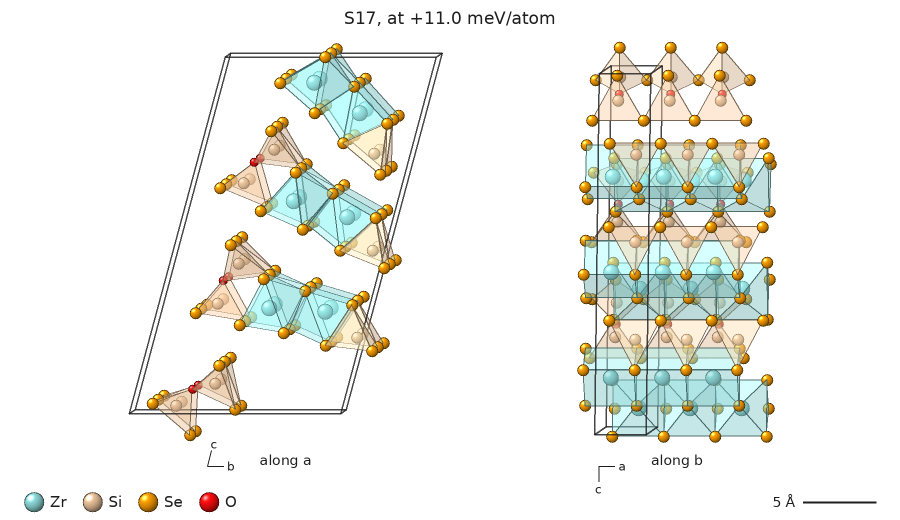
S17, at +11.0 meV/atom, seen along a (left) and along b (right), with its conventional cell outlined. Polyhedra are drawn round Zr and Si.

S18, with 30 atoms in the cell that was calculated:
P1; a 3.540, b 14.676, c 15.273, α 88.3, β 86.0, γ 89.0
Zr 0.050 0.683 0.098
Zr 0.483 0.759 0.328
Zr 0.929 0.167 0.372
Zr 0.344 0.239 0.601
Si 0.489 0.300 0.158
Si 0.632 0.603 0.863
Si 0.930 0.728 0.517
Si 0.613 0.814 0.880
Si 0.506 0.089 0.137
Si 0.794 0.206 0.791
Se 0.436 0.300 0.307
Se 0.157 0.533 0.800
Se 0.583 0.574 0.010
Se 0.267 0.193 0.886
Se 0.968 0.630 0.405
Se 0.945 0.858 0.432
Se 0.524 0.617 0.213
Se 0.010 0.824 0.214
Se 0.001 0.381 0.104
Se 0.566 0.814 0.029
Se 0.031 0.023 0.069
Se 0.463 0.056 0.284
Se 0.403 0.715 0.612
Se 0.836 0.110 0.677
Se 0.802 0.336 0.706
Se 0.395 0.099 0.486
Se 0.878 0.308 0.489
Se 0.123 0.897 0.826
O 0.509 0.198 0.119
O 0.635 0.712 0.841
Zr has 7 Se at 2.63–2.84 Å; Si has 4 Se/O at 1.62–2.30 Å.
Volume 26.37 Å³/atom. Energy +11.1 meV/atom.
By those neighbours, the Zr polyhedra share edges and faces with one another and form chains; the Si polyhedra share corners with one another and form chains. All the bonds between cations and anions together form chains.

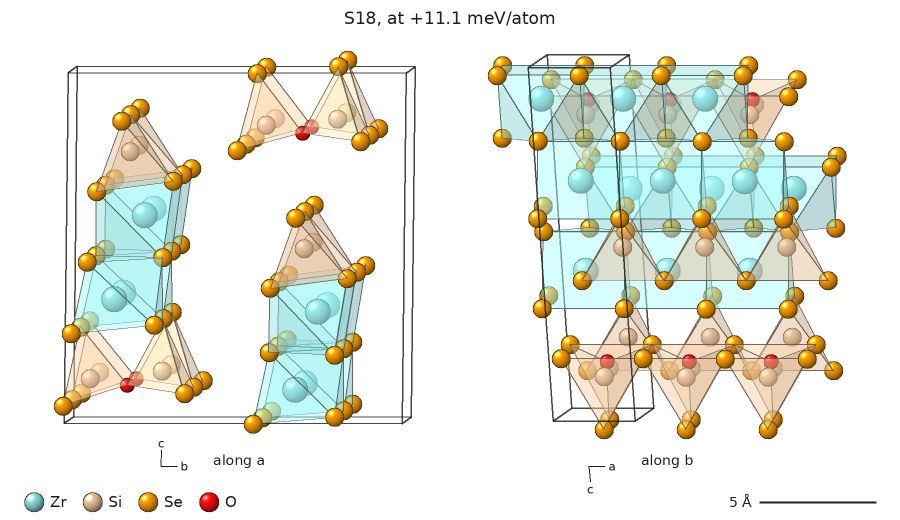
S18, at +11.1 meV/atom, seen along a (left) and along b (right), with its conventional cell outlined. Polyhedra are drawn round Zr and Si.

S19, with 30 atoms in the cell that was calculated:
P1; a 3.540, b 14.597, c 15.372, α 88.5, β 83.9, γ 89.8
Zr 0.081 0.676 0.099
Zr 0.476 0.752 0.329
Zr 0.945 0.161 0.376
Zr 0.335 0.234 0.604
Si 0.541 0.295 0.163
Si 0.691 0.595 0.865
Si 0.891 0.721 0.516
Si 0.681 0.807 0.882
Si 0.554 0.083 0.141
Si 0.750 0.203 0.793
Se 0.471 0.295 0.311
Se 0.222 0.524 0.802
Se 0.623 0.566 0.011
Se 0.207 0.191 0.888
Se 0.943 0.623 0.404
Se 0.927 0.852 0.432
Se 0.531 0.609 0.213
Se 0.026 0.817 0.215
Se 0.065 0.377 0.110
Se 0.612 0.807 0.030
Se 0.086 0.017 0.074
Se 0.487 0.050 0.288
Se 0.347 0.708 0.611
Se 0.804 0.104 0.681
Se 0.786 0.332 0.708
Se 0.392 0.093 0.489
Se 0.887 0.303 0.493
Se 0.204 0.890 0.829
O 0.561 0.193 0.124
O 0.701 0.705 0.843
Zr has 7 Se at 2.64–2.83 Å; Si has 4 Se/O at 1.62–2.29 Å.
Volume 26.32 Å³/atom. Energy +11.1 meV/atom.
By those neighbours, the Zr polyhedra share edges and faces with one another and form chains; the Si polyhedra share corners with one another and form chains. All the bonds between cations and anions together form chains.

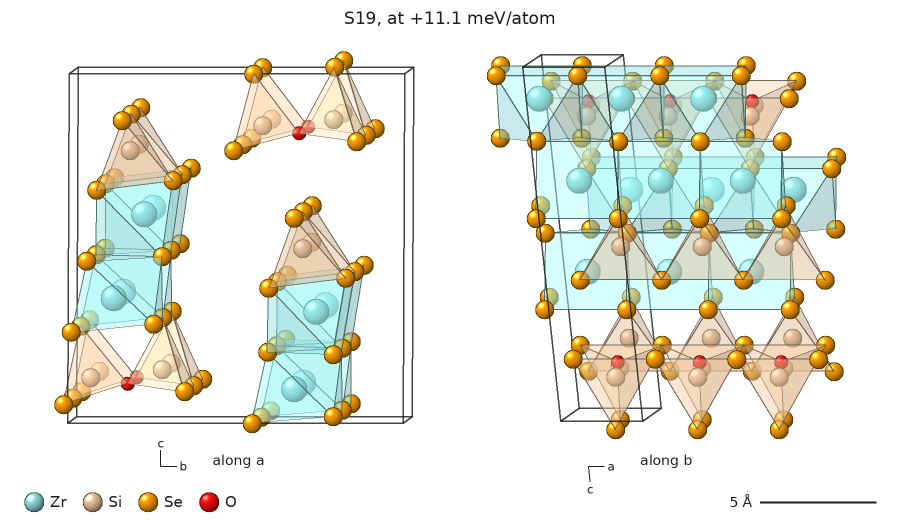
S19, at +11.1 meV/atom, seen along a (left) and along b (right), with its conventional cell outlined. Polyhedra are drawn round Zr and Si.

S20, with 30 atoms in the cell that was calculated:
P1; a 3.540, b 14.622, c 15.329, α 88.5, β 85.0, γ 89.4
Zr 0.075 0.676 0.098
Zr 0.489 0.753 0.328
Zr 0.946 0.161 0.373
Zr 0.349 0.233 0.603
Si 0.523 0.294 0.161
Si 0.670 0.596 0.863
Si 0.921 0.722 0.516
Si 0.655 0.808 0.881
Si 0.538 0.083 0.139
Si 0.783 0.200 0.792
Se 0.462 0.294 0.309
Se 0.197 0.525 0.800
Se 0.611 0.567 0.009
Se 0.249 0.188 0.886
Se 0.966 0.623 0.403
Se 0.946 0.852 0.431
Se 0.537 0.610 0.212
Se 0.027 0.818 0.214
Se 0.041 0.376 0.107
Se 0.597 0.807 0.029
Se 0.066 0.017 0.071
Se 0.484 0.050 0.285
Se 0.387 0.709 0.611
Se 0.831 0.103 0.679
Se 0.803 0.330 0.707
Se 0.403 0.092 0.487
Se 0.892 0.302 0.491
Se 0.171 0.891 0.827
O 0.543 0.192 0.122
O 0.676 0.705 0.841
Zr has 7 Se at 2.63–2.84 Å; Si has 4 Se/O at 1.62–2.30 Å.
Volume 26.34 Å³/atom. Energy +11.1 meV/atom.
By those neighbours, the Zr polyhedra share edges and faces with one another and form chains; the Si polyhedra share corners with one another and form chains. All the bonds between cations and anions together form chains.

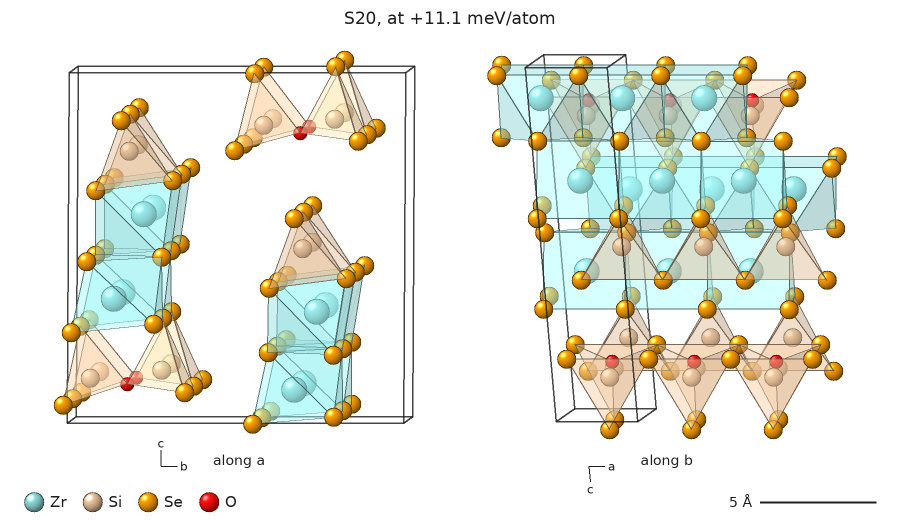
S20, at +11.1 meV/atom, seen along a (left) and along b (right), with its conventional cell outlined. Polyhedra are drawn round Zr and Si.

S21, with 30 atoms in the cell that was calculated:
P1; a 3.539, b 15.050, c 16.072, α 106.6, β 96.1, γ 96.7
Zr 0.459 0.676 0.219
Zr 0.916 0.775 0.030
Zr 0.907 0.176 0.625
Zr 0.319 0.212 0.406
Si 0.594 0.327 0.858
Si 0.997 0.570 0.407
Si 0.321 0.759 0.844
Si 0.132 0.789 0.462
Si 0.478 0.112 0.836
Si 0.688 0.130 0.216
Se 0.519 0.318 0.714
Se 0.481 0.497 0.449
Se 0.918 0.552 0.261
Se 0.123 0.091 0.121
Se 0.302 0.650 0.915
Se 0.440 0.884 0.968
Se 0.869 0.620 0.090
Se 0.507 0.832 0.158
Se 0.170 0.413 0.929
Se 0.074 0.806 0.326
Se 0.969 0.046 0.885
Se 0.385 0.070 0.688
Se 0.774 0.754 0.751
Se 0.708 0.065 0.326
Se 0.804 0.281 0.303
Se 0.307 0.091 0.504
Se 0.921 0.301 0.526
Se 0.708 0.867 0.541
O 0.552 0.225 0.876
O 0.078 0.680 0.461
Zr has 7 Se at 2.64–2.83 Å; Si has 4 Se/O at 1.62–2.29 Å.
Volume 26.87 Å³/atom. Energy +11.3 meV/atom.

S22, with 30 atoms in the cell that was calculated:
P1; a 3.538, b 14.995, c 16.118, α 105.5, β 94.6, γ 95.6
Zr 0.689 0.322 0.776
Zr 0.223 0.221 0.964
Zr 0.290 0.828 0.382
Zr 0.855 0.790 0.600
Si 0.645 0.673 0.155
Si 0.167 0.432 0.590
Si 0.788 0.234 0.149
Si 0.055 0.214 0.537
Si 0.735 0.886 0.168
Si 0.454 0.868 0.787
Se 0.702 0.686 0.299
Se 0.684 0.507 0.549
Se 0.226 0.447 0.735
Se 0.004 0.905 0.881
Se 0.801 0.344 0.076
Se 0.704 0.111 0.028
Se 0.262 0.377 0.904
Se 0.647 0.165 0.838
Se 0.085 0.586 0.088
Se 0.099 0.195 0.671
Se 0.242 0.949 0.115
Se 0.809 0.932 0.314
Se 0.323 0.239 0.241
Se 0.441 0.936 0.678
Se 0.362 0.719 0.702
Se 0.869 0.912 0.501
Se 0.274 0.703 0.482
Se 0.494 0.139 0.458
O 0.677 0.773 0.133
O 0.101 0.323 0.537
Zr has 7 Se at 2.63–2.85 Å; Si has 4 Se/O at 1.62–2.30 Å.
Volume 27.17 Å³/atom. Energy +11.5 meV/atom.

S23, with 60 atoms in the cell that was calculated:
P1; a 3.540, b 17.672, c 27.315, α 82.0, β 86.3, γ 90.0
Zr 0.309 0.487 0.256
Zr 0.742 0.399 0.388
Zr 0.290 0.936 0.291
Zr 0.729 0.813 0.413
Zr 0.548 0.398 0.767
Zr 0.980 0.376 0.905
Zr 0.581 0.883 0.702
Zr 0.017 0.791 0.832
Si 0.812 0.145 0.246
Si 0.877 0.563 0.119
Si 0.204 0.267 0.464
Si 0.841 0.686 0.191
Si 0.855 0.046 0.160
Si 0.201 0.660 0.470
Si 0.109 0.087 0.645
Si 0.118 0.412 0.628
Si 0.432 0.281 0.001
Si 0.097 0.569 0.668
Si 0.148 0.973 0.567
Si 0.480 0.656 0.906
Se 0.779 0.050 0.311
Se 0.403 0.557 0.067
Se 0.846 0.462 0.181
Se 0.907 0.235 0.050
Se 0.246 0.276 0.381
Se 0.202 0.395 0.467
Se 0.791 0.381 0.290
Se 0.258 0.505 0.356
Se 0.309 0.225 0.252
Se 0.804 0.606 0.264
Se 0.381 0.052 0.107
Se 0.829 0.935 0.212
Se 0.687 0.583 0.498
Se 0.242 0.701 0.387
Se 0.189 0.778 0.493
Se 0.779 0.825 0.312
Se 0.238 0.925 0.394
Se 0.343 0.767 0.188
Se 0.075 0.000 0.714
Se 0.641 0.381 0.582
Se 0.080 0.340 0.703
Se 0.685 0.202 0.504
Se 0.471 0.251 0.923
Se 0.443 0.409 0.978
Se 0.022 0.309 0.819
Se 0.505 0.465 0.853
Se 0.608 0.168 0.648
Se 0.057 0.522 0.749
Se 0.675 0.972 0.514
Se 0.119 0.867 0.625
Se 0.961 0.590 0.945
Se 0.521 0.670 0.822
Se 0.477 0.782 0.913
Se 0.066 0.776 0.733
Se 0.531 0.898 0.802
Se 0.607 0.649 0.649
O 0.839 0.117 0.192
O 0.866 0.642 0.143
O 0.135 0.050 0.594
O 0.115 0.502 0.632
Zr has 7 Se at 2.64–2.83 Å; Si has 4 Se/O at 1.62–2.30 Å.
Volume 28.14 Å³/atom. Energy +12.0 meV/atom.

The lowest state's formation energy from the elements is -1.133 eV per atom. It lies at +54.3 meV/atom against the lowest mixture of the competing phases that were tried. At 0 K in this potential, Zr2Si3Se9O is unstable against decomposition into SiO2, ZrSe2 and SiSe2. In this potential, at 100, 200, 300, 450, 600, 750 and 900 K Zr2Si3Se9O is unstable, and would split into SiO2, SiSe2 and ZrSe2.
